# Fermi surface and conduction: SrCuHg3Au2I12, polymorph S514

The bands are VASP's, in r²SCAN, with a Hubbard U where the polymorph has one.

The nominal charges in SrCuHg3Au2I12 are Sr +2, Cu +2, Hg +2, Au +1 and I -1.

## Fermi surface and conduction of SrCuHg3Au2I12 (S514)

The values are those of state S514, which stands for the polymorph.

The cell, in Å, is the one relaxed in r²SCAN+rVV10, with 19 atoms. Tensors are in its Cartesian frame.

```
    4.3536     0.0019    -0.0073
    1.4492     8.1087     0.0250
    0.4204     3.6089    20.2184
```

The density was found in r²SCAN without spin polarisation or U, in VASP, with plane waves to 500 eV on an 8×4×2 mesh. The levels were then calculated on a 16×10×4 mesh, at 324 distinct points, and BoltzTraP2's Fourier series carried them to a 125×63×25 one. All that took 28 minutes on 60 CPUs. These are the levels of the 6 bands that come nearest to the Fermi level, in eV from VASP's value of it, at the 120 points where one is nearest.

| k | Band 97 | Band 98 | Band 99 | Band 100 | Band 101 | Band 102 |
| --- | --- | --- | --- | --- | --- | --- |
| (−0.188, 0.3, 0) | −0.907 | −0.845 | −0.756 | −0.631 | −0.540 | −0.003 |
| (0.125, 0.5, 0) | −0.892 | −0.818 | −0.643 | −0.592 | −0.501 | −0.003 |
| (0.312, 0.1, 0.5) | −0.882 | −0.777 | −0.755 | −0.644 | −0.514 | 0.003 |
| (0.312, 0.1, 0.25) | −0.876 | −0.825 | −0.748 | −0.613 | −0.523 | 0.004 |
| (−0.125, 0.5, 0.25) | −0.875 | −0.825 | −0.640 | −0.590 | −0.501 | −0.004 |
| (−0.188, 0.3, 0.5) | −0.921 | −0.872 | −0.734 | −0.643 | −0.545 | 0.004 |
| (−0.188, 0.3, 0.25) | −0.917 | −0.854 | −0.748 | −0.634 | −0.543 | −0.006 |
| (−0.312, −0.1, 0.25) | −0.873 | −0.795 | −0.721 | −0.669 | −0.511 | 0.006 |
| (0.312, 0.1, 0) | −0.860 | −0.851 | −0.733 | −0.628 | −0.518 | 0.007 |
| (0.125, 0.2, 0.25) | −0.788 | −0.714 | −0.625 | −0.542 | −0.488 | −0.007 |
| (0.125, 0.5, 0.25) | −0.919 | −0.811 | −0.644 | −0.593 | −0.502 | −0.007 |
| (0.188, −0.3, 0.25) | −0.906 | −0.866 | −0.741 | −0.640 | −0.541 | 0.008 |
| (0.125, 0.5, 0.5) | −0.906 | −0.814 | −0.639 | −0.595 | −0.501 | −0.008 |
| (0.125, 0.2, 0) | −0.787 | −0.706 | −0.626 | −0.546 | −0.490 | −0.009 |
| (0.438, 0.2, 0) | −0.955 | −0.902 | −0.789 | −0.685 | −0.602 | −0.010 |
| (0.438, 0.2, 0.25) | −0.957 | −0.908 | −0.786 | −0.683 | −0.604 | −0.011 |
| (−0.125, 0.4, 0.25) | −0.883 | −0.819 | −0.648 | −0.590 | −0.494 | 0.012 |
| (−0.438, −0.2, 0.25) | −0.957 | −0.884 | −0.831 | −0.659 | −0.607 | −0.012 |
| (0.125, 0.2, 0.5) | −0.804 | −0.714 | −0.633 | −0.541 | −0.488 | −0.012 |
| (0.25, −0.3, 0.25) | −0.959 | −0.916 | −0.794 | −0.696 | −0.579 | −0.013 |
| (0.438, 0.2, 0.5) | −0.959 | −0.896 | −0.826 | −0.656 | −0.610 | −0.013 |
| (−0.125, −0.2, 0.25) | −0.804 | −0.707 | −0.635 | −0.543 | −0.491 | −0.015 |
| (0.188, 0.1, 0) | −0.805 | −0.744 | −0.666 | −0.562 | −0.480 | −0.016 |
| (−0.125, 0.4, 0.5) | −0.914 | −0.815 | −0.643 | −0.595 | −0.496 | 0.016 |
| (−0.125, 0.4, 0) | −0.902 | −0.800 | −0.649 | −0.587 | −0.496 | 0.017 |
| (0.188, 0.1, 0.25) | −0.800 | −0.745 | −0.671 | −0.556 | −0.478 | −0.017 |
| (−0.188, −0.1, 0.25) | −0.783 | −0.740 | −0.683 | −0.577 | −0.476 | −0.017 |
| (0.188, 0.1, 0.5) | −0.791 | −0.738 | −0.685 | −0.571 | −0.474 | −0.018 |
| (−0.25, 0.3, 0.5) | −0.963 | −0.913 | −0.798 | −0.692 | −0.584 | −0.019 |
| (0.125, −0.4, 0.25) | −0.918 | −0.801 | −0.645 | −0.591 | −0.498 | 0.020 |
| (−0.125, −0.4, 0.25) | −0.879 | −0.804 | −0.632 | −0.579 | −0.511 | −0.020 |
| (0.125, 0.4, 0.5) | −0.886 | −0.802 | −0.630 | −0.578 | −0.516 | −0.020 |
| (0.25, 0.1, 0) | −0.824 | −0.793 | −0.703 | −0.605 | −0.496 | −0.022 |
| (−0.25, 0.3, 0) | −0.941 | −0.914 | −0.801 | −0.686 | −0.572 | −0.022 |
| (−0.25, −0.1, 0.25) | −0.815 | −0.773 | −0.708 | −0.633 | −0.490 | −0.022 |
| (0.25, 0.1, 0.25) | −0.841 | −0.776 | −0.711 | −0.595 | −0.498 | −0.024 |
| (0.25, 0.1, 0.5) | −0.841 | −0.755 | −0.721 | −0.621 | −0.491 | −0.024 |
| (0.125, 0.4, 0) | −0.876 | −0.810 | −0.639 | −0.582 | −0.508 | −0.025 |
| (0.125, 0.4, 0.25) | −0.881 | −0.809 | −0.638 | −0.580 | −0.513 | −0.025 |
| (0.125, 0.3, 0.25) | −0.831 | −0.775 | −0.629 | −0.562 | −0.515 | −0.026 |
| (0.5, −0.2, 0.25) | −0.989 | −0.939 | −0.853 | −0.663 | −0.606 | 0.026 |
| (0.5, 0.2, 0.5) | −0.966 | −0.929 | −0.860 | −0.679 | −0.602 | 0.026 |
| (0.125, 0.3, 0.5) | −0.834 | −0.772 | −0.626 | −0.558 | −0.517 | −0.026 |
| (0.5, 0.2, 0) | −0.991 | −0.944 | −0.805 | −0.682 | −0.609 | 0.027 |
| (0.5, 0.2, 0.25) | −0.968 | −0.949 | −0.795 | −0.704 | −0.606 | 0.027 |
| (−0.25, 0.3, 0.25) | −0.947 | −0.903 | −0.806 | −0.682 | −0.577 | −0.028 |
| (−0.25, 0.2, 0) | −0.931 | −0.849 | −0.784 | −0.678 | −0.559 | 0.029 |
| (0.312, −0.3, 0.25) | −1.004 | −0.941 | −0.849 | −0.730 | −0.600 | −0.029 |
| (−0.125, −0.1, 0.25) | −0.771 | −0.691 | −0.629 | −0.514 | −0.470 | 0.029 |
| (0.125, 0.1, 0.5) | −0.771 | −0.695 | −0.642 | −0.512 | −0.463 | 0.029 |
| (−0.25, 0.2, 0.25) | −0.923 | −0.855 | −0.785 | −0.667 | −0.566 | 0.030 |
| (−0.125, −0.3, 0.25) | −0.847 | −0.764 | −0.632 | −0.561 | −0.511 | −0.031 |
| (−0.188, 0.2, 0) | −0.867 | −0.807 | −0.753 | −0.613 | −0.532 | 0.032 |
| (0.125, 0.3, 0) | −0.843 | −0.764 | −0.635 | −0.567 | −0.509 | −0.032 |
| (0.125, 0.1, 0) | −0.758 | −0.692 | −0.612 | −0.507 | −0.469 | 0.033 |
| (0.125, 0.1, 0.25) | −0.760 | −0.697 | −0.625 | −0.506 | −0.461 | 0.033 |
| (−0.188, 0.2, 0.25) | −0.879 | −0.825 | −0.725 | −0.614 | −0.537 | 0.035 |
| (0.188, −0.4, 0.25) | −0.932 | −0.882 | −0.743 | −0.662 | −0.542 | −0.035 |
| (−0.312, 0.3, 0) | −0.992 | −0.942 | −0.842 | −0.729 | −0.586 | −0.036 |
| (−0.125, 0.3, 0) | −0.874 | −0.781 | −0.656 | −0.572 | −0.495 | 0.036 |
| (0.188, 0, 0.25) | −0.804 | −0.755 | −0.702 | −0.553 | −0.470 | 0.036 |
| (0.25, −0.2, 0.25) | −0.927 | −0.854 | −0.774 | −0.673 | −0.557 | 0.036 |
| (0.188, 0, 0.5) | −0.795 | −0.748 | −0.701 | −0.560 | −0.475 | 0.036 |
| (−0.25, 0.2, 0.5) | −0.926 | −0.860 | −0.772 | −0.663 | −0.563 | 0.036 |
| (−0.312, 0.3, 0.5) | −1.000 | −0.944 | −0.842 | −0.731 | −0.607 | −0.036 |
| (0.188, 0, 0) | −0.796 | −0.763 | −0.675 | −0.552 | −0.476 | 0.037 |
| (−0.312, 0.2, 0) | −0.950 | −0.876 | −0.808 | −0.719 | −0.571 | 0.037 |
| (−0.188, 0, 0.25) | −0.784 | −0.760 | −0.667 | −0.561 | −0.481 | 0.037 |
| (−0.312, 0.2, 0.25) | −0.955 | −0.879 | −0.818 | −0.712 | −0.578 | 0.037 |
| (−0.125, 0.3, 0.25) | −0.877 | −0.806 | −0.650 | −0.577 | −0.496 | 0.037 |
| (−0.188, 0.4, 0) | −0.929 | −0.866 | −0.756 | −0.644 | −0.540 | −0.038 |
| (0.188, −0.2, 0.25) | −0.855 | −0.834 | −0.734 | −0.609 | −0.532 | 0.039 |
| (0.25, 0, 0.25) | −0.832 | −0.783 | −0.731 | −0.610 | −0.489 | 0.040 |
| (0.25, 0, 0.5) | −0.829 | −0.766 | −0.730 | −0.614 | −0.491 | 0.041 |
| (−0.312, 0.2, 0.5) | −0.973 | −0.889 | −0.824 | −0.698 | −0.576 | 0.041 |
| (0.25, 0, 0) | −0.836 | −0.801 | −0.720 | −0.597 | −0.496 | 0.042 |
| (0.312, −0.2, 0.25) | −0.961 | −0.881 | −0.823 | −0.702 | −0.569 | 0.042 |
| (−0.188, 0.2, 0.5) | −0.871 | −0.837 | −0.713 | −0.610 | −0.537 | 0.042 |
| (−0.25, 0, 0.25) | −0.832 | −0.787 | −0.714 | −0.600 | −0.498 | 0.043 |
| (−0.312, 0.3, 0.25) | −0.984 | −0.940 | −0.836 | −0.731 | −0.592 | −0.043 |
| (−0.188, 0.4, 0.5) | −0.940 | −0.888 | −0.740 | −0.659 | −0.541 | −0.043 |
| (−0.438, 0.2, 0) | −1.011 | −0.947 | −0.829 | −0.695 | −0.594 | 0.044 |
| (−0.438, 0.2, 0.25) | −0.985 | −0.955 | −0.810 | −0.723 | −0.595 | 0.044 |
| (−0.375, 0.2, 0.25) | −0.973 | −0.920 | −0.822 | −0.729 | −0.585 | 0.044 |
| (−0.375, 0.2, 0) | −0.971 | −0.910 | −0.842 | −0.712 | −0.580 | 0.045 |
| (0.438, −0.2, 0.25) | −1.025 | −0.938 | −0.878 | −0.680 | −0.589 | 0.045 |
| (−0.438, 0.2, 0.5) | −0.988 | −0.939 | −0.876 | −0.699 | −0.590 | 0.045 |
| (−0.188, 0.4, 0.25) | −0.929 | −0.872 | −0.754 | −0.640 | −0.538 | −0.046 |
| (0.125, −0.3, 0.25) | −0.878 | −0.784 | −0.647 | −0.573 | −0.499 | 0.046 |
| (−0.125, 0.3, 0.5) | −0.884 | −0.806 | −0.642 | −0.578 | −0.499 | 0.046 |
| (0.375, −0.3, 0.25) | −1.028 | −0.970 | −0.906 | −0.734 | −0.615 | −0.047 |
| (0.375, −0.2, 0.25) | −0.995 | −0.908 | −0.877 | −0.695 | −0.577 | 0.047 |
| (−0.375, 0.2, 0.5) | −1.008 | −0.923 | −0.858 | −0.708 | −0.581 | 0.047 |
| (0.375, 0.1, 0.5) | −0.940 | −0.803 | −0.787 | −0.645 | −0.538 | 0.051 |
| (−0.375, 0.3, 0.5) | −1.023 | −0.974 | −0.857 | −0.751 | −0.622 | −0.051 |
| (−0.188, 0.1, 0) | −0.821 | −0.776 | −0.728 | −0.581 | −0.502 | 0.052 |
| (0.375, 0.1, 0.25) | −0.929 | −0.854 | −0.781 | −0.622 | −0.545 | 0.052 |
| (−0.375, 0.3, 0) | −1.007 | −0.961 | −0.904 | −0.737 | −0.599 | −0.053 |
| (0.188, −0.1, 0.25) | −0.820 | −0.766 | −0.742 | −0.577 | −0.502 | 0.053 |
| (−0.375, −0.1, 0.25) | −0.931 | −0.822 | −0.733 | −0.678 | −0.533 | 0.053 |
| (0.375, 0.1, 0) | −0.920 | −0.862 | −0.754 | −0.644 | −0.539 | 0.054 |
| (−0.188, 0.1, 0.25) | −0.829 | −0.783 | −0.688 | −0.581 | −0.509 | 0.055 |
| (−0.188, 0.1, 0.5) | −0.832 | −0.778 | −0.697 | −0.577 | −0.510 | 0.056 |
| (0.375, 0.2, 0) | −0.910 | −0.860 | −0.782 | −0.696 | −0.574 | −0.057 |
| (−0.375, 0.3, 0.25) | −1.007 | −0.964 | −0.862 | −0.752 | −0.606 | −0.057 |
| (−0.25, 0.1, 0) | −0.864 | −0.808 | −0.766 | −0.646 | −0.524 | 0.058 |
| (0.25, −0.1, 0.25) | −0.862 | −0.793 | −0.764 | −0.645 | −0.522 | 0.058 |
| (0.375, 0.2, 0.25) | −0.929 | −0.874 | −0.783 | −0.666 | −0.585 | −0.059 |
| (−0.125, 0.2, 0) | −0.826 | −0.761 | −0.655 | −0.550 | −0.490 | 0.060 |
| (−0.25, 0.1, 0.25) | −0.883 | −0.807 | −0.748 | −0.629 | −0.529 | 0.060 |
| (−0.375, −0.2, 0.25) | −0.921 | −0.828 | −0.812 | −0.678 | −0.581 | −0.060 |
| (−0.25, 0.1, 0.5) | −0.876 | −0.798 | −0.745 | −0.627 | −0.528 | 0.060 |
| (0.375, 0.2, 0.5) | −0.933 | −0.860 | −0.798 | −0.645 | −0.597 | −0.062 |
| (−0.125, 0.2, 0.25) | −0.834 | −0.777 | −0.641 | −0.556 | −0.494 | 0.066 |
| (0.125, −0.2, 0.25) | −0.820 | −0.773 | −0.648 | −0.544 | −0.497 | 0.066 |
| (0.125, 0, 0.5) | −0.767 | −0.711 | −0.642 | −0.510 | −0.459 | 0.068 |
| (0.125, 0, 0.25) | −0.774 | −0.707 | −0.640 | −0.503 | −0.450 | 0.069 |
| (−0.125, 0, 0.25) | −0.767 | −0.698 | −0.612 | −0.514 | −0.462 | 0.069 |
| (0.438, −0.3, 0.25) | −1.027 | −0.983 | −0.915 | −0.722 | −0.635 | −0.069 |
| (0.125, 0, 0) | −0.771 | −0.696 | −0.615 | −0.504 | −0.454 | 0.070 |

For the density VASP printed:

```
       N       E                     dE             d eps       ncg     rms          rms(c)
DAV:   1    -0.586865759992E+03   -0.58687E+03   -0.88258E+00 13900   0.460E+01    0.341E+01
DAV:   2    -0.638592203766E+03   -0.51726E+02   -0.34429E+02 15500   0.117E+02    0.182E+02
DAV:   3    -0.627777334814E+03    0.10815E+02   -0.64044E+01 16220   0.264E+01    0.114E+02
DAV:   4    -0.598725318389E+03    0.29052E+02   -0.32367E+01 12550   0.209E+01    0.379E+01
DAV:   5    -0.586677678333E+03    0.12048E+02   -0.19237E+01 16290   0.267E+01    0.143E+01
DAV:   6    -0.584235940419E+03    0.24417E+01   -0.71672E+00 15710   0.112E+01    0.795E+00
DAV:   7    -0.583353313176E+03    0.88263E+00   -0.15996E+00 17900   0.827E+00    0.637E+00
DAV:   8    -0.582454639485E+03    0.89867E+00   -0.10980E+00 16620   0.148E+01    0.460E+00
DAV:   9    -0.582474965416E+03   -0.20326E-01   -0.16833E+00 16810   0.124E+01    0.445E+00
DAV:  10    -0.582425609023E+03    0.49356E-01   -0.43232E-01 14980   0.504E+00    0.306E+00
DAV:  11    -0.582431800356E+03   -0.61913E-02   -0.11588E-01 16980   0.170E+00    0.259E+00
DAV:  12    -0.582440136076E+03   -0.83357E-02   -0.71814E-02 14550   0.319E+00    0.188E+00
DAV:  13    -0.582432490300E+03    0.76458E-02   -0.15667E-02 14460   0.727E-01    0.158E+00
DAV:  14    -0.582430294159E+03    0.21961E-02   -0.47300E-03 14200   0.335E-01    0.134E+00
DAV:  15    -0.582423747846E+03    0.65463E-02   -0.71779E-03 12510   0.937E-01    0.103E+00
DAV:  16    -0.582421574171E+03    0.21737E-02   -0.76549E-03 15630   0.645E-01    0.823E-01
DAV:  17    -0.582421309157E+03    0.26501E-03   -0.13472E-03 11480   0.149E-01    0.779E-01
DAV:  18    -0.582421057916E+03    0.25124E-03   -0.16962E-04  9410   0.143E-01    0.738E-01
DAV:  19    -0.582419317257E+03    0.17407E-02   -0.12304E-03 13510   0.345E-01    0.444E-01
DAV:  20    -0.582419262171E+03    0.55086E-04   -0.71797E-04 12910   0.128E-01    0.441E-01
DAV:  21    -0.582419258304E+03    0.38670E-05   -0.58794E-05  7530   0.478E-02    0.436E-01
DAV:  22    -0.582419295078E+03   -0.36774E-04   -0.17072E-05  6360   0.444E-02    0.445E-01
DAV:  23    -0.582419344278E+03   -0.49201E-04   -0.99607E-06  5760   0.261E-02    0.448E-01
DAV:  24    -0.582419160433E+03    0.18385E-03   -0.10148E-05  6210   0.557E-02    0.414E-01
DAV:  25    -0.582418847647E+03    0.31279E-03   -0.52997E-05  8280   0.774E-02    0.355E-01
DAV:  26    -0.582418402162E+03    0.44549E-03   -0.41814E-04 12480   0.162E-01    0.236E-01
DAV:  27    -0.582418358507E+03    0.43655E-04   -0.49242E-04 13000   0.858E-02    0.191E-01
DAV:  28    -0.582418332710E+03    0.25797E-04   -0.33882E-05  6870   0.584E-02    0.146E-01
DAV:  29    -0.582418355079E+03   -0.22370E-04   -0.42717E-05  6360   0.563E-02    0.167E-01
DAV:  30    -0.582418342069E+03    0.13010E-04   -0.24286E-05  7580   0.756E-02    0.125E-01
DAV:  31    -0.582418343576E+03   -0.15075E-05   -0.22484E-05  6080   0.506E-02
   1 F= -.58241834E+03 E0= -.58240398E+03  d E =-.287272E-01
```

### The Fermi surface

Counting the electrons on the fine mesh at 300 K puts the Fermi level +9 meV from VASP's. The sheets are:

| Band | Share of the zone filled | States per eV and cell | Speed (10⁶ m/s) | Width (eV) |
| --- | --- | --- | --- | --- |
| 102 | 0.500 | 5.75 | 0.15 | 0.41 |

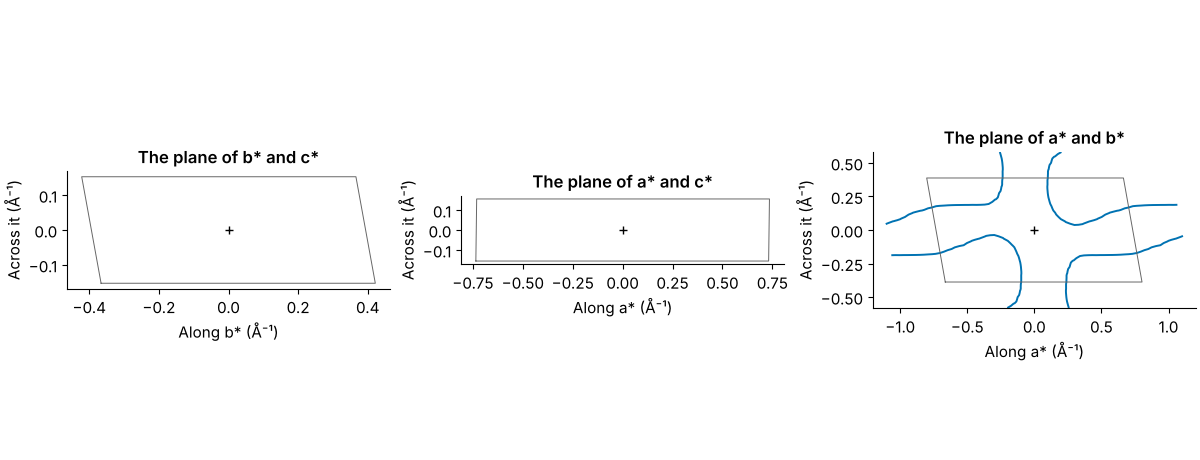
The Fermi surface of SrCuHg3Au2I12 (S514), cut by three planes through Γ, which the cross marks. The grey outline is one cell of the reciprocal lattice, whose a*, b* and c* lie along the Cartesian directions (0.98, −0.18, 0.01), (0.00, 0.98, −0.18) and (0.00, 0.00, 1.00). No sheet crosses a plane that is empty.

### Conduction

With one time τ between collisions, σ/τ = e² ∑ vv (−∂f/∂E) over a unit volume. At 300 K, in 10¹⁹ S/(m s), it is:

```
    0.903    -0.018    -0.001
   -0.018     1.996     0.003
   -0.001     0.003     0.009
```

Each principal value gives a plasma energy ħ√(σ/τε₀). With one free path λ instead, σ/λ is the same sum with each term over its speed. In 10¹⁴ S/m² it is:

```
    0.629    -0.021    -0.001
   -0.021     1.162     0.003
   -0.001     0.003     0.009
```

1 band crosses the Fermi level, with 0.30 states per eV and atom and a root mean square speed of 0.15×10⁶ m/s. The unscreened plasma energies along the principal axes are 0.067, 0.66 and 0.99 eV. The product of the resistivity and the free path is 170×10⁻¹⁶ Ω m², the inverse of the mean σ/λ, which is for grains side by side.

| T (K) | Fermi level (meV) | States per eV and atom | σ/τ (S/(m s)) | σ/τ on the coarser mesh | S (μV/K) | S on the coarser mesh |
| --- | --- | --- | --- | --- | --- | --- |
| 300 | +9 | 0.302 | 9.70×10¹⁸ | 9.72×10¹⁸ | +6.8 | +5.2 |
| 600 | +2 | 0.271 | 8.24×10¹⁸ | 8.24×10¹⁸ | +12.5 | +11.2 |
| 900 | −2 | 0.237 | 6.82×10¹⁸ | 6.81×10¹⁸ | +15.2 | +14.2 |

### Limits

The cell has an odd number of electrons, so without spin polarisation it must come out as a metal. A doubled cell or magnetic order may open a gap, and this calculation tried neither. No band at the Fermi level is wider than 0.41 eV and its electrons are slow, so their repulsion or a distortion may localise them. The crystal conducts over twenty times worse along (0.00, 0.00, 1.00) than across it, so band transport hardly applies that way. Spin–orbit coupling, which is strong on Au and Hg, may split bands and reshape the sheets. A mesh twice as coarse, on the same density, changes the mean σ/τ by under 1%, and a Fourier series smooths the places where bands cross. Spin–orbit coupling is left out. The time between collisions wasn't calculated, since that needs the coupling to phonons, so no resistivity is predicted. One time for all carriers often gives a metal's Seebeck coefficient the wrong sign.
